# Absorption with the atoms in motion: NaLi6Cr8CuO28, polymorph S64

The nominal charges in NaLi6Cr8CuO28 are Na +1, Li +1, Cr +6, Cu +1 and O -2.

## Absorption with the atoms in motion, of NaLi6Cr8CuO28 in polymorph S64

Structure: S64 (P1), 44 atoms

Displacing a supercell's atoms lets light drive transitions that the static crystal forbids, by momentum or by symmetry, and it shifts and smears the allowed ones. So the independent-particle spectrum of the main supercell of 132 atoms, from the calculation of the gap against temperature, is compared at rest and as displaced for 300 K. Each is VASP's, in r²SCAN+rVV10 at the held density, on a 3×3×3 mesh of 14 distinct wave vectors, with Gaussians of 0.1 eV. It is used up to 4.89 eV, within which the empty bands cover every transition. The density comes from one wave vector and the mesh need not have the crystal's symmetry, so directions that should be alike can differ a little.

### At rest

The least gap on the mesh is 0.9312 eV. VASP printed these diagonal components:

```
  frequency dependent IMAGINARY DIELECTRIC FUNCTION (independent particle, no local field effects) density-density
     E(ev)      X         Y         Z
    0.000000   -0.000000   -0.000000   -0.000000
    0.100000    0.000000    0.000000    0.000000
    0.200000    0.000000    0.000000    0.000000
    0.300000    0.000000    0.000000    0.000000
    0.400000    0.000000    0.000000    0.000000
    0.500000    0.000000    0.000000    0.000000
    0.600000    0.000003    0.000001    0.000001
    0.700000    0.000957    0.000511    0.000252
    0.800000    0.053273    0.031003    0.021033
    0.900000    0.555022    0.433305    0.396742
    1.000000    1.384615    1.918418    2.353052
    1.100000    1.286442    3.410048    5.344385
    1.200000    0.765933    3.349730    5.770570
    1.300000    0.506149    2.742179    3.666184
    1.400000    0.791754    2.505383    2.119898
    1.500000    1.540329    3.176642    2.401207
    1.600000    1.556238    2.881869    2.705850
    1.700000    1.373896    2.205397    2.203724
    1.800000    1.447363    1.907610    1.816634
    1.900000    1.306635    1.605395    1.571903
    2.000000    1.051317    1.288569    1.298349
    2.100000    1.229826    1.145173    1.522454
    2.200000    1.427401    1.177669    2.070093
    2.300000    1.364426    1.355635    1.893282
    2.400000    1.281310    1.335560    1.537716
    2.500000    0.861045    1.045973    0.908591
    2.600000    0.572440    0.760558    0.893631
    2.700000    0.569515    1.001505    1.398633
    2.800000    0.810814    1.491723    1.697768
    2.900000    1.551053    2.156685    2.100812
    3.000000    2.688319    3.789351    2.782556
    3.100000    4.524005    4.766256    3.714412
    3.200000    6.046103    4.704398    4.581800
    3.300000    6.614647    4.322254    4.928417
    3.400000    7.156701    4.109327    5.193609
    3.500000    7.693887    3.907933    5.379824
    3.600000    6.867077    3.859639    4.609777
    3.700000    5.762051    4.340023    4.158376
    3.800000    5.058856    4.706553    4.378310
    3.900000    4.603112    5.642600    4.651270
    4.000000    4.031217    6.331241    4.618888
    4.100000    3.605372    5.811240    4.652106
    4.200000    3.385291    5.197398    5.149159
    4.300000    3.411857    4.949919    6.122268
    4.400000    3.187549    4.441737    6.942072
    4.500000    2.939806    3.975455    6.841275
    4.600000    2.621245    3.798734    6.096378
    4.700000    2.422498    3.680941    4.920289
    4.800000    2.483624    3.689525    3.837405
```

### At 300 K, pattern 1, forward

The least gap on the mesh is 0.7990 eV. VASP printed these diagonal components:

```
  frequency dependent IMAGINARY DIELECTRIC FUNCTION (independent particle, no local field effects) density-density
     E(ev)      X         Y         Z
    0.000000    0.000000   -0.000000    0.000000
    0.100000    0.000000    0.000000    0.000000
    0.200000    0.000000    0.000000    0.000000
    0.300000    0.000000    0.000000    0.000000
    0.400000    0.000000    0.000000    0.000000
    0.500000    0.000001    0.000003    0.000002
    0.600000    0.000285    0.000639    0.000376
    0.700000    0.010202    0.020266    0.012643
    0.800000    0.124193    0.157049    0.122463
    0.900000    0.899404    0.591024    0.773932
    1.000000    1.858358    1.456837    2.421214
    1.100000    1.046685    1.650511    3.128040
    1.200000    0.801949    1.491049    3.854102
    1.300000    1.011111    2.041961    3.596016
    1.400000    1.033449    2.583478    2.500141
    1.500000    1.586571    3.388118    2.679119
    1.600000    1.304770    2.388717    2.123493
    1.700000    0.852260    1.579281    1.422416
    1.800000    0.980397    1.691153    1.570404
    1.900000    1.428977    1.585051    1.521740
    2.000000    1.639086    1.442811    1.430695
    2.100000    1.615015    1.318303    1.900966
    2.200000    1.207163    1.387036    1.889323
    2.300000    0.887071    1.410882    1.418054
    2.400000    1.169599    1.470468    1.409601
    2.500000    1.657187    1.741814    1.911510
    2.600000    2.056030    1.946641    2.229830
    2.700000    2.643685    2.371417    2.540183
    2.800000    3.821417    3.133150    3.369636
    2.900000    5.369375    3.813338    4.267181
    3.000000    6.320384    4.138030    4.552598
    3.100000    6.095632    4.073123    4.304535
    3.200000    5.808951    3.932468    4.540268
    3.300000    5.450869    3.997952    5.355376
    3.400000    5.105768    3.974352    5.572048
    3.500000    5.011381    4.293218    5.029876
    3.600000    4.616301    5.138430    4.653210
    3.700000    4.460019    5.322328    4.779965
    3.800000    4.445937    5.057371    4.981606
    3.900000    4.118155    4.915164    5.363922
    4.000000    3.793573    4.886871    5.411265
    4.100000    3.397861    4.684279    5.373766
    4.200000    3.086236    4.503830    5.462228
    4.300000    2.969745    4.346025    5.355412
    4.400000    2.836998    3.965498    5.103574
    4.500000    2.825016    3.783849    4.830873
    4.600000    2.808205    3.939878    4.562554
    4.700000    2.782688    4.194154    4.409897
    4.800000    2.708278    4.435435    4.271063
```

### At 300 K, pattern 1, reversed

The least gap on the mesh is 0.7716 eV. VASP printed these diagonal components:

```
  frequency dependent IMAGINARY DIELECTRIC FUNCTION (independent particle, no local field effects) density-density
     E(ev)      X         Y         Z
    0.000000    0.000000    0.000000    0.000000
    0.100000    0.000000    0.000000    0.000000
    0.200000    0.000000    0.000000    0.000000
    0.300000    0.000000    0.000000    0.000000
    0.400000    0.000000    0.000000    0.000000
    0.500000    0.000074    0.000134    0.000073
    0.600000    0.008865    0.016321    0.010469
    0.700000    0.174535    0.347296    0.285141
    0.800000    0.712820    1.724820    1.898797
    0.900000    1.105472    3.067973    4.140714
    1.000000    1.288216    3.378326    4.748244
    1.100000    1.028082    3.426146    4.229907
    1.200000    0.734575    2.562647    3.130287
    1.300000    0.672507    1.860123    1.824327
    1.400000    0.917665    2.278302    1.898778
    1.500000    1.045813    2.460458    2.256813
    1.600000    1.262897    2.195277    1.952834
    1.700000    1.217438    1.841626    1.797173
    1.800000    1.210013    1.779456    2.071834
    1.900000    1.516074    1.835635    2.105214
    2.000000    1.770633    1.581707    1.907246
    2.100000    1.495855    1.394463    1.756111
    2.200000    1.389106    1.381937    1.730010
    2.300000    1.216800    1.374580    1.725472
    2.400000    1.074782    1.413478    1.578670
    2.500000    1.099465    1.844763    1.625731
    2.600000    1.392649    2.717715    1.802470
    2.700000    2.003462    3.546946    2.165616
    2.800000    2.755340    4.133064    2.773166
    2.900000    3.586781    4.314031    3.342933
    3.000000    4.584004    4.432684    3.881701
    3.100000    5.716223    4.614758    4.606149
    3.200000    6.262458    4.768443    5.035156
    3.300000    6.306925    4.855504    5.026917
    3.400000    6.202246    4.975328    4.871513
    3.500000    5.733716    5.246055    4.755863
    3.600000    5.024087    5.396753    4.832236
    3.700000    4.557709    5.382567    4.963298
    3.800000    4.212351    5.404115    5.044498
    3.900000    3.977657    5.455973    5.168103
    4.000000    3.971556    5.114102    5.194221
    4.100000    3.926967    4.716818    5.199337
    4.200000    3.600669    4.349473    5.156889
    4.300000    3.400649    4.003674    5.324112
    4.400000    3.328697    3.980014    5.330913
    4.500000    3.153882    4.075148    4.998999
    4.600000    2.872855    3.948277    4.592775
    4.700000    2.812902    3.943060    4.285633
    4.800000    2.913100    4.293295    4.169920
```

### At 300 K, pattern 2, forward

The least gap on the mesh is 0.7074 eV. VASP printed these diagonal components:

```
  frequency dependent IMAGINARY DIELECTRIC FUNCTION (independent particle, no local field effects) density-density
     E(ev)      X         Y         Z
    0.000000   -0.000000   -0.000000    0.000000
    0.100000    0.000003    0.000001    0.000002
    0.200000    0.000001    0.000001    0.000001
    0.300000    0.000001    0.000000    0.000000
    0.400000    0.000003    0.000004    0.000004
    0.500000    0.000514    0.001089    0.000998
    0.600000    0.020999    0.052621    0.045188
    0.700000    0.224825    0.556811    0.485676
    0.800000    1.181958    1.612197    1.612205
    0.900000    1.788960    1.582156    1.874255
    1.000000    0.945539    1.394047    2.391633
    1.100000    0.826482    2.599342    3.427269
    1.200000    1.402388    4.222456    3.935421
    1.300000    1.953739    3.836547    4.056216
    1.400000    1.541552    2.746024    3.235867
    1.500000    1.400496    2.821030    2.698022
    1.600000    1.319606    2.839221    2.089907
    1.700000    0.951594    2.455086    1.639476
    1.800000    0.816038    1.742131    1.541916
    1.900000    1.032575    1.171456    1.834337
    2.000000    1.422688    1.159126    2.157668
    2.100000    1.572076    1.332902    2.188250
    2.200000    1.317710    1.393283    2.261816
    2.300000    1.504375    1.533004    2.218485
    2.400000    1.492515    1.787299    1.976678
    2.500000    1.391697    2.128439    1.876783
    2.600000    1.459635    2.481176    2.173123
    2.700000    1.755547    2.641688    2.316254
    2.800000    2.420392    2.864519    2.336173
    2.900000    3.476105    3.376516    2.779386
    3.000000    4.639062    3.903827    3.397171
    3.100000    5.475535    4.183185    3.903840
    3.200000    6.007922    4.587672    4.556880
    3.300000    6.541706    4.857035    4.941131
    3.400000    6.532730    5.003864    5.143454
    3.500000    6.098685    5.160008    5.140394
    3.600000    5.424477    5.089420    5.050044
    3.700000    4.933352    5.209971    4.850577
    3.800000    4.639588    5.223733    4.811834
    3.900000    4.171565    5.330496    4.773922
    4.000000    3.821967    5.291386    4.821011
    4.100000    3.619792    4.980675    4.794135
    4.200000    3.356485    4.566847    4.893466
    4.300000    3.130936    4.259832    5.213318
    4.400000    2.921119    4.103565    5.529524
    4.500000    2.750437    4.090632    5.416514
    4.600000    2.692471    4.215187    4.818056
    4.700000    2.642037    4.407934    4.352935
    4.800000    2.627825    4.561055    4.245331
```

### At 300 K, pattern 2, reversed

The least gap on the mesh is 0.5016 eV. VASP printed these diagonal components:

```
  frequency dependent IMAGINARY DIELECTRIC FUNCTION (independent particle, no local field effects) density-density
     E(ev)      X         Y         Z
    0.000000   -0.000000   -0.000000    0.000000
    0.100000    0.000174    0.000552    0.000247
    0.200000    0.000455    0.000721    0.000308
    0.300000    0.001375    0.000833    0.000526
    0.400000    0.020330    0.014941    0.009530
    0.500000    0.107036    0.074803    0.078355
    0.600000    0.562882    0.295898    0.263762
    0.700000    1.414905    0.989125    0.417925
    0.800000    1.153281    1.551419    0.787866
    0.900000    1.141382    2.088967    1.863735
    1.000000    1.426398    2.922858    5.381020
    1.100000    1.008812    2.983996    7.358751
    1.200000    0.860574    2.230224    3.949264
    1.300000    0.774594    2.048292    2.110506
    1.400000    0.601580    1.543740    1.323057
    1.500000    0.842786    1.482213    1.404931
    1.600000    0.890698    1.335799    1.475595
    1.700000    0.892827    1.402651    1.224746
    1.800000    1.061340    1.336707    1.526304
    1.900000    1.276336    1.386842    1.965155
    2.000000    1.342084    1.690413    1.796721
    2.100000    1.254215    2.052242    1.653027
    2.200000    1.203610    1.982748    1.806701
    2.300000    1.254268    1.599263    1.713633
    2.400000    1.315392    1.343673    1.609014
    2.500000    1.433076    1.485709    1.724094
    2.600000    1.710761    1.818313    1.975725
    2.700000    2.123982    2.474830    2.684513
    2.800000    2.624197    3.222619    3.087433
    2.900000    3.134780    3.854176    3.268896
    3.000000    4.043822    4.562825    4.245930
    3.100000    5.237886    4.813571    4.843822
    3.200000    6.202749    4.723202    4.745352
    3.300000    6.291603    4.627069    4.856051
    3.400000    5.938704    4.643547    4.673996
    3.500000    6.041156    4.857693    4.979140
    3.600000    5.791795    4.739380    5.653924
    3.700000    4.993800    4.843386    5.500296
    3.800000    4.517142    5.051591    4.847387
    3.900000    4.129094    5.318743    4.915099
    4.000000    3.722767    4.992723    4.987954
    4.100000    3.449064    4.487380    5.026621
    4.200000    3.218297    4.242249    5.133141
    4.300000    3.125162    4.068282    5.146136
    4.400000    3.110899    3.925954    4.962587
    4.500000    3.146999    3.959233    4.853268
    4.600000    3.118513    4.055073    4.693533
    4.700000    3.071095    4.196677    4.559349
    4.800000    3.270211    4.501674    4.545725
```

### The onset and the weight

VASP's data file has the same curves more finely. Averaged over the three directions, over steps of 0.02 eV, and over each pair of arrangements, they are:

```
E (eV), at rest, pattern 1, pattern 2
0.04 0.0000 0.0000 0.0001
0.06 0.0000 0.0000 0.0001
0.08 0.0000 0.0000 0.0001
0.10 0.0000 0.0000 0.0002
0.12 0.0000 0.0000 0.0002
0.14 0.0000 0.0000 0.0002
0.16 0.0000 0.0000 0.0002
0.18 0.0000 0.0000 0.0002
0.20 0.0000 0.0000 0.0002
0.22 0.0000 0.0000 0.0002
0.24 0.0000 0.0000 0.0002
0.26 0.0000 0.0000 0.0002
0.28 0.0000 0.0000 0.0003
0.30 0.0000 0.0000 0.0005
0.32 0.0000 0.0000 0.0008
0.34 0.0000 0.0000 0.0015
0.36 0.0000 0.0000 0.0027
0.38 0.0000 0.0000 0.0046
0.40 0.0000 0.0000 0.0075
0.42 0.0000 0.0000 0.0116
0.44 0.0000 0.0000 0.0170
0.46 0.0000 0.0000 0.0239
0.48 0.0000 0.0000 0.0326
0.50 0.0000 0.0000 0.0440
0.52 0.0000 0.0001 0.0595
0.54 0.0000 0.0004 0.0811
0.56 0.0000 0.0012 0.1113
0.58 0.0000 0.0028 0.1529
0.60 0.0000 0.0064 0.2078
0.62 0.0000 0.0135 0.2773
0.64 0.0000 0.0268 0.3612
0.66 0.0001 0.0498 0.4581
0.68 0.0002 0.0870 0.5658
0.70 0.0006 0.1431 0.6819
0.72 0.0016 0.2225 0.8044
0.74 0.0038 0.3279 0.9315
0.76 0.0086 0.4597 1.0613
0.78 0.0181 0.6156 1.1909
0.80 0.0359 0.7908 1.3158
0.82 0.0670 0.9792 1.4299
0.84 0.1180 1.1744 1.5274
0.86 0.1963 1.3719 1.6056
0.88 0.3096 1.5686 1.6676
0.90 0.4646 1.7628 1.7239
0.92 0.6656 1.9522 1.7909
0.94 0.9137 2.1319 1.8863
0.96 1.2057 2.2938 2.0227
0.98 1.5339 2.4273 2.2017
1.00 1.8858 2.5224 2.4106
1.02 2.2442 2.5730 2.6246
1.04 2.5888 2.5794 2.8132
1.06 2.8984 2.5481 2.9503
1.08 3.1540 2.4903 3.0221
1.10 3.3423 2.4180 3.0311
1.12 3.4580 2.3422 2.9935
1.14 3.5028 2.2700 2.9317
1.16 3.4842 2.2051 2.8665
1.18 3.4113 2.1478 2.8107
1.20 3.2930 2.0959 2.7672
1.22 3.1368 2.0462 2.7308
1.24 2.9496 1.9954 2.6915
1.26 2.7402 1.9418 2.6383
1.28 2.5207 1.8868 2.5629
1.30 2.3062 1.8350 2.4618
1.32 2.1135 1.7938 2.3378
1.34 1.9579 1.7716 2.1995
1.36 1.8515 1.7757 2.0599
1.38 1.8014 1.8091 1.9338
1.40 1.8091 1.8700 1.8342
1.42 1.8705 1.9513 1.7692
1.44 1.9754 2.0420 1.7397
1.46 2.1076 2.1284 1.7391
1.48 2.2465 2.1964 1.7554
1.50 2.3706 2.2337 1.7743
1.52 2.4612 2.2318 1.7835
1.54 2.5066 2.1880 1.7756
1.56 2.5037 2.1062 1.7494
1.58 2.4579 1.9961 1.7083
1.60 2.3802 1.8714 1.6583
1.62 2.2841 1.7469 1.6056
1.64 2.1826 1.6359 1.5544
1.66 2.0857 1.5475 1.5073
1.68 2.0001 1.4865 1.4652
1.70 1.9285 1.4532 1.4281
1.72 1.8708 1.4446 1.3963
1.74 1.8247 1.4556 1.3704
1.76 1.7872 1.4806 1.3515
1.78 1.7547 1.5138 1.3404
1.80 1.7238 1.5505 1.3380
1.82 1.6911 1.5861 1.3445
1.84 1.6536 1.6173 1.3595
1.86 1.6087 1.6414 1.3823
1.88 1.5553 1.6573 1.4114
1.90 1.4943 1.6650 1.4446
1.92 1.4289 1.6655 1.4795
1.94 1.3634 1.6606 1.5136
1.96 1.3028 1.6519 1.5448
1.98 1.2517 1.6409 1.5718
2.00 1.2138 1.6287 1.5946
2.02 1.1919 1.6165 1.6141
2.04 1.1888 1.6052 1.6317
2.06 1.2061 1.5955 1.6481
2.08 1.2441 1.5874 1.6630
2.10 1.2999 1.5801 1.6752
2.12 1.3666 1.5716 1.6825
2.14 1.4344 1.5600 1.6840
2.16 1.4932 1.5440 1.6796
2.18 1.5350 1.5229 1.6710
2.20 1.5573 1.4972 1.6610
2.22 1.5628 1.4677 1.6521
2.24 1.5581 1.4356 1.6459
2.26 1.5501 1.4021 1.6424
2.28 1.5432 1.3690 1.6401
2.30 1.5377 1.3393 1.6370
2.32 1.5300 1.3164 1.6312
2.34 1.5148 1.3042 1.6219
2.36 1.4871 1.3058 1.6099
2.38 1.4436 1.3224 1.5974
2.40 1.3839 1.3536 1.5878
2.42 1.3093 1.3972 1.5846
2.44 1.2229 1.4506 1.5907
2.46 1.1288 1.5113 1.6078
2.48 1.0322 1.5772 1.6360
2.50 0.9392 1.6469 1.6738
2.52 0.8568 1.7192 1.7188
2.54 0.7918 1.7932 1.7685
2.56 0.7500 1.8683 1.8214
2.58 0.7341 1.9450 1.8772
2.60 0.7436 2.0245 1.9368
2.62 0.7741 2.1095 2.0022
2.64 0.8195 2.2023 2.0748
2.66 0.8734 2.3052 2.1552
2.68 0.9310 2.4196 2.2421
2.70 0.9900 2.5460 2.3328
2.72 1.0505 2.6843 2.4240
2.74 1.1137 2.8339 2.5125
2.76 1.1813 2.9934 2.5970
2.78 1.2543 3.1602 2.6783
2.80 1.3340 3.3309 2.7595
2.82 1.4225 3.5014 2.8453
2.84 1.5229 3.6675 2.9406
2.86 1.6395 3.8261 3.0496
2.88 1.7767 3.9756 3.1747
2.90 1.9378 4.1150 3.3159
2.92 2.1247 4.2442 3.4709
2.94 2.3369 4.3631 3.6355
2.96 2.5716 4.4710 3.8042
2.98 2.8238 4.5671 3.9713
3.00 3.0870 4.6508 4.1314
3.02 3.3536 4.7216 4.2804
3.04 3.6167 4.7802 4.4158
3.06 3.8703 4.8282 4.5371
3.08 4.1103 4.8677 4.6453
3.10 4.3337 4.9016 4.7424
3.12 4.5381 4.9325 4.8311
3.14 4.7207 4.9629 4.9138
3.16 4.8785 4.9940 4.9920
3.18 5.0085 5.0259 5.0666
3.20 5.1090 5.0579 5.1369
3.22 5.1809 5.0882 5.2015
3.24 5.2280 5.1154 5.2578
3.26 5.2567 5.1379 5.3029
3.28 5.2744 5.1548 5.3345
3.30 5.2886 5.1652 5.3516
3.32 5.3059 5.1686 5.3551
3.34 5.3315 5.1648 5.3486
3.36 5.3696 5.1541 5.3373
3.38 5.4220 5.1375 5.3272
3.40 5.4870 5.1167 5.3233
3.42 5.5581 5.0938 5.3277
3.44 5.6240 5.0709 5.3398
3.46 5.6707 5.0492 5.3557
3.48 5.6847 5.0295 5.3703
3.50 5.6579 5.0118 5.3789
3.52 5.5897 4.9954 5.3786
3.54 5.4875 4.9802 5.3685
3.56 5.3643 4.9661 5.3495
3.58 5.2352 4.9538 5.3233
3.60 5.1132 4.9437 5.2912
3.62 5.0070 4.9358 5.2535
3.64 4.9199 4.9299 5.2104
3.66 4.8510 4.9246 5.1620
3.68 4.7968 4.9186 5.1096
3.70 4.7541 4.9108 5.0553
3.72 4.7208 4.9010 5.0023
3.74 4.6976 4.8896 4.9535
3.76 4.6873 4.8777 4.9111
3.78 4.6927 4.8668 4.8763
3.80 4.7156 4.8578 4.8490
3.82 4.7548 4.8513 4.8284
3.84 4.8059 4.8468 4.8129
3.86 4.8625 4.8433 4.8003
3.88 4.9175 4.8393 4.7880
3.90 4.9649 4.8329 4.7728
3.92 5.0003 4.8226 4.7521
3.94 5.0216 4.8070 4.7245
3.96 5.0276 4.7857 4.6899
3.98 5.0181 4.7592 4.6497
4.00 4.9928 4.7284 4.6062
4.02 4.9523 4.6948 4.5617
4.04 4.8978 4.6597 4.5176
4.06 4.8323 4.6238 4.4746
4.08 4.7608 4.5872 4.4331
4.10 4.6901 4.5498 4.3931
4.12 4.6281 4.5112 4.3550
4.14 4.5822 4.4718 4.3196
4.16 4.5577 4.4324 4.2876
4.18 4.5569 4.3948 4.2595
4.20 4.5784 4.3601 4.2353
4.22 4.6178 4.3296 4.2149
4.24 4.6689 4.3029 4.1976
4.26 4.7250 4.2792 4.1829
4.28 4.7796 4.2565 4.1698
4.30 4.8273 4.2331 4.1573
4.32 4.8640 4.2078 4.1446
4.34 4.8864 4.1802 4.1313
4.36 4.8927 4.1508 4.1177
4.38 4.8823 4.1208 4.1045
4.40 4.8563 4.0910 4.0924
4.42 4.8170 4.0620 4.0815
4.44 4.7678 4.0336 4.0715
4.46 4.7117 4.0050 4.0614
4.48 4.6506 3.9755 4.0498
4.50 4.5852 3.9445 4.0360
4.52 4.5151 3.9123 4.0193
4.54 4.4390 3.8794 4.0000
4.56 4.3563 3.8468 3.9783
4.58 4.2670 3.8158 3.9554
4.60 4.1718 3.7877 3.9322
4.62 4.0724 3.7642 3.9104
4.64 3.9706 3.7468 3.8918
4.66 3.8688 3.7366 3.8782
4.68 3.7693 3.7340 3.8713
4.70 3.6751 3.7384 3.8722
4.72 3.5885 3.7482 3.8808
4.74 3.5115 3.7612 3.8963
4.76 3.4448 3.7749 3.9163
4.78 3.3873 3.7876 3.9381
4.80 3.3371 3.7984 3.9584
4.82 3.2914 3.8075 3.9747
4.84 3.2477 3.8155 3.9853
4.86 3.2047 3.8234 3.9900
```

Each is summed from zero, a row standing for 0.01 eV on either side, and the table gives the photon energy by which the area reaches each value. Areas are used since the mesh leaves spikes in the curve itself.

| Area under ε₂ from zero (eV) | Reached at rest by (eV) | At 300 K, pattern 1 (eV) | At 300 K, pattern 2 (eV) | Shift (meV) |
| --- | --- | --- | --- | --- |
| 0.01 | 0.873 | 0.725 | 0.583 | −219 ± 71 |
| 0.03 | 0.918 | 0.775 | 0.654 | −204 ± 60 |
| 0.1 | 0.983 | 0.851 | 0.753 | −181 ± 49 |
| 0.3 | 1.069 | 0.961 | 0.894 | −141 ± 33 |
| 1 | 1.289 | 1.264 | 1.171 | −71 ± 46 |
| 3 | 2.449 | 2.474 | 2.307 | −58 ± 84 |

The area in each window, in eV, shows how the motion changes the absorption there.

| Window (eV) | At rest | At 300 K |
| --- | --- | --- |
| 0.0 to 0.5 | 0.0000 | 0.0013 ± 0.0013 |
| 0.5 to 1.0 | 0.1297 | 0.4502 ± 0.0567 |
| 1.0 to 1.5 | 1.2978 | 1.1445 ± 0.0827 |
| 1.5 to 2.0 | 0.9379 | 0.8019 ± 0.0466 |
| 2.0 to 2.5 | 0.6880 | 0.7780 ± 0.0406 |
| 2.5 to 3.0 | 0.6874 | 1.4183 ± 0.0980 |
| 3.0 to 3.5 | 2.4719 | 2.5240 ± 0.0130 |
| 3.5 to 4.0 | 2.4866 | 2.4702 ± 0.0280 |
| 4.0 to 4.5 | 2.3755 | 2.1379 ± 0.0191 |

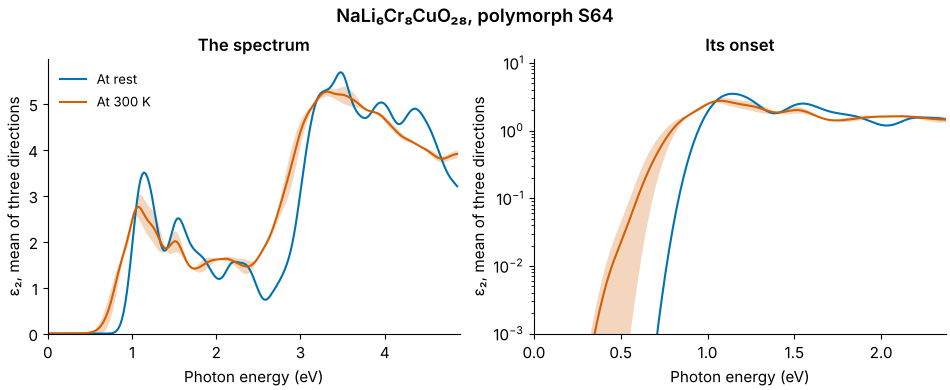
The imaginary part of the permittivity in a supercell of 132 atoms, at rest and displaced as at 300 K, on a linear and a logarithmic scale. The shading spans the two pairs of arrangements. Both curves have the same Gaussian smearing of 0.1 eV.

### Limits

The mesh's least gap at rest is 0.93 eV, against 0.96 eV at the wave vectors where the gap's shift is followed. A mesh this coarse can leave false peaks in either curve, and no finer one was tried.

The smallest areas can follow the smearing's tail and each arrangement's outermost levels, whose least gaps on the mesh are 0.80, 0.77, 0.71 and 0.50 eV. Those depend on the supercell's size, so these shifts aren't the gap's.

Electrons and holes don't interact, the gap is that of r²SCAN+rVV10, and spin–orbit coupling, thermal expansion and polar waves longer than the supercell are left out.

The bars are half the difference between two pairs of arrangements, and at least one in the last digit. They cover sampling alone, and two pairs can agree by chance.

The displacements are those of PET-MAD's harmonic phonons, and DFT's restoring work on them is 1.17 times the harmonic one.

### Wall time and hardware

VASP, r²SCAN+rVV10, self-consistent density and optical spectrum of a supercell of 132 atoms: a median of 163 min of wall time each (127 to 187 over 5 runs, to the nearest minute), on 60 virtual x86-64 CPUs of shared hosts, with one rank on each or on every other one
